# Adsorption of small molecules: GeRh8Au3, polymorph S1

GeRh8Au3 is treated as an alloy, with no charges.

## Set-up

The slabs are cut from polymorph S1, in the structure from the search's learned potential, unrelaxed in DFT. Its indices are those of the surface energies.

The adsorption energy is E = E_both − E_slab − E_molecule, which is negative where the molecule binds. It bears on how the crystal takes to air, and on its use as a sensor or a catalyst.

The face is (001), on its best cut. It is the upper side of the (001) slab, whose other side differs and isn't searched. It is in a slab of 192 atoms whose surface cell is 7.70 by 7.70 Å at 90.0°, with one molecule in it. The sites are searched in PET-MAD, an open machine-learned potential trained on r²SCAN, with the D3 dispersion correction added. D3 alone treats Rh as Ag. In each try the molecule is turned at random, lowered at a random place until it touches, and relaxed together with 16 of the slab's atoms. Those over 4 Å under the top are held. Water is also started split, as OH and H. A molecule counts as split if its own bonds have changed. After each try the molecule is taken away and the face relaxed again. If that lies over 0.05 eV under the clean face, the molecule has also set off a change of the face, and E_slab is the changed face's energy. A try doesn't count if it gains over 6 eV, if it only swaps an H with the slab, or if the molecule or a piece of it ends over 4.5 Å from the slab.

## The search

PET-MAD returned −1201.5910 eV for the clean slab, and the following for the molecules alone.

| Molecule | Energy (eV) | Bonds (Å) |
| --- | --- | --- |
| H₂O | −15.3019 | O–H 0.96, O–H 0.96 |
| CO₂ | −24.7570 | C–O 1.16, C–O 1.16 |
| CO | −16.0395 | O–C 1.13 |
| NH₃ | −20.7768 | N–H 1.01, N–H 1.01, N–H 1.01 |

### H₂O

The contacts are the shortest distance from each of the molecule's elements to the slab, and name the molecule's atom first. The height is its mean above the face's outermost atom.

| Started | Ended | Energy (eV) | E_slab (eV) | Adsorption energy (eV) | Its bonds (Å) | Closest contacts (Å) | Height (Å) | Face's largest move (Å) | Counts |
| --- | --- | --- | --- | --- | --- | --- | --- | --- | --- |
| whole | whole | −1217.0069 | −1201.5910 | −0.114 | O–H 0.96, O–H 0.96 | O–Au 2.78, H–Au 3.03 | 2.65 | 0.06 | yes |
| whole | whole | −1217.0067 | −1201.5910 | −0.114 | O–H 0.96, O–H 0.97 | O–Au 2.84, H–Au 2.92 | 2.55 | 0.08 | yes |
| whole | whole | −1217.1548 | −1201.7419 | −0.111 | O–H 0.96, O–H 0.96 | O–Au 2.70, H–Au 2.93 | 2.57 | 0.51 | yes |
| whole | whole | −1217.0032 | −1201.5910 | −0.110 | O–H 0.96, O–H 0.96 | O–Au 2.85, H–Au 2.96 | 2.63 | 0.10 | yes |
| whole | whole | −1217.1446 | −1201.7411 | −0.102 | O–H 0.96, O–H 0.96 | O–Au 2.69, H–Au 2.95 | 2.66 | 0.55 | yes |
| whole | whole | −1216.9667 | −1201.5910 | −0.074 | O–H 0.96, O–H 0.96 | H–Au 2.83, O–Au 3.40 | 2.79 | 0.05 | yes |
| whole | whole | −1216.9163 | −1201.5910 | −0.023 | O–H 0.96, O–H 0.96 | H–Au 2.66, O–Au 3.32 | 3.11 | 0.04 | yes |
| split | split | −1215.7679 | −1201.5910 | 1.125 | O–H 0.97 | H–Au 1.74, O–Au 2.21 | 1.53 | 0.25 | yes |
| split | split | −1215.7461 | −1201.5910 | 1.147 | O–H 0.96 | H–Au 1.75, O–Au 2.21 | 1.55 | 0.11 | yes |
| split | split | −1215.7454 | −1201.5910 | 1.148 | O–H 0.96 | H–Au 1.75, O–Au 2.21 | 1.54 | 0.10 | yes |
| split | split | −1215.7391 | −1201.5910 | 1.154 | O–H 0.96 | H–Au 1.75, O–Au 2.22 | 1.56 | 0.11 | yes |
| split | split | −1215.6801 | −1201.5910 | 1.213 | O–H 0.96 | H–Au 1.67, O–Au 2.10 | 0.67 | 1.25 | yes |
| split | split | −1215.6990 | −1201.7421 | 1.345 | O–H 0.96 | H–Au 1.74, O–Au 2.23 | 1.45 | 0.40 | yes |
| split | split | −1215.4879 | −1201.5910 | 1.405 | O–H 0.96 | H–Au 1.58, O–Au 2.20 | 1.69 | 0.16 | yes |

### CO₂

| Started | Ended | Energy (eV) | E_slab (eV) | Adsorption energy (eV) | Its bonds (Å) | Closest contacts (Å) | Height (Å) | Face's largest move (Å) | Counts |
| --- | --- | --- | --- | --- | --- | --- | --- | --- | --- |
| whole | whole | −1226.5600 | −1201.5910 | −0.212 | C–O 1.16, C–O 1.16 | O–Au 3.44, C–Au 3.53 | 3.40 | 0.03 | yes |
| whole | whole | −1226.5477 | −1201.5910 | −0.200 | C–O 1.16, C–O 1.16 | O–Au 3.46, C–Au 3.65 | 3.29 | 0.03 | yes |
| whole | whole | −1226.5414 | −1201.5910 | −0.193 | C–O 1.16, C–O 1.16 | C–Au 3.45, O–Au 3.50 | 3.38 | 0.01 | yes |
| whole | whole | −1226.5398 | −1201.5910 | −0.192 | C–O 1.16, C–O 1.16 | O–Au 3.42, C–Au 3.65 | 3.27 | 0.02 | yes |
| whole | whole | −1226.5388 | −1201.5910 | −0.191 | C–O 1.16, C–O 1.16 | O–Au 3.42, C–Au 3.62 | 3.24 | 0.01 | yes |
| whole | whole | −1226.5363 | −1201.5910 | −0.188 | C–O 1.16, C–O 1.16 | O–Au 3.39, C–Au 3.47 | 3.28 | 0.03 | yes |
| whole | whole | −1226.5345 | −1201.5910 | −0.186 | C–O 1.16, C–O 1.16 | O–Au 3.43, C–Au 3.82 | 3.49 | 0.03 | yes |

### CO

| Started | Ended | Energy (eV) | E_slab (eV) | Adsorption energy (eV) | Its bonds (Å) | Closest contacts (Å) | Height (Å) | Face's largest move (Å) | Counts |
| --- | --- | --- | --- | --- | --- | --- | --- | --- | --- |
| whole | whole | −1218.1462 | −1201.7416 | −0.365 | O–C 1.13 | C–Au 1.97, O–Au 3.11 | 2.53 | 0.55 | yes |
| whole | whole | −1218.1441 | −1201.7414 | −0.363 | O–C 1.13 | C–Au 1.97, O–Au 3.10 | 2.53 | 0.66 | yes |
| whole | whole | −1217.6395 | −1201.5910 | −0.009 | O–C 1.13 | C–Au 3.01, O–Au 3.54 | 3.08 | 0.12 | yes |
| whole | whole | −1217.6352 | −1201.5910 | −0.005 | O–C 1.13 | C–Au 3.24, O–Au 3.60 | 3.30 | 0.02 | yes |
| whole | whole | −1217.6180 | −1201.5910 | 0.012 | O–C 1.13 | C–Au 3.29, O–Au 3.67 | 3.30 | 0.06 | yes |
| whole | whole | −1217.6169 | −1201.5910 | 0.014 | O–C 1.13 | C–Au 3.47, O–Au 3.73 | 3.36 | 0.04 | yes |
| whole | whole | −1217.6163 | −1201.5910 | 0.014 | O–C 1.13 | C–Au 4.13, O–Au 4.71 | 4.17 | 0.03 | yes |

### NH₃

| Started | Ended | Energy (eV) | E_slab (eV) | Adsorption energy (eV) | Its bonds (Å) | Closest contacts (Å) | Height (Å) | Face's largest move (Å) | Counts |
| --- | --- | --- | --- | --- | --- | --- | --- | --- | --- |
| whole | whole | −1222.7912 | −1201.5910 | −0.423 | N–H 1.01, N–H 1.01, N–H 1.01 | N–Au 2.33, H–Au 2.82 | 2.56 | 0.24 | yes |
| whole | whole | −1222.9206 | −1201.7411 | −0.403 | N–H 1.01, N–H 1.01, N–H 1.01 | N–Au 2.34, H–Au 2.82 | 2.57 | 0.58 | yes |
| whole | whole | −1222.9155 | −1201.7371 | −0.402 | N–H 1.01, N–H 1.01, N–H 1.01 | N–Au 2.34, H–Au 2.82 | 2.58 | 0.64 | yes |
| whole | whole | −1222.9145 | −1201.7367 | −0.401 | N–H 1.01, N–H 1.01, N–H 1.01 | N–Au 2.34, H–Au 2.82 | 2.57 | 0.64 | yes |
| whole | whole | −1222.9099 | −1201.7417 | −0.391 | N–H 1.01, N–H 1.01, N–H 1.01 | N–Au 2.33, H–Au 2.82 | 2.54 | 0.70 | yes |
| whole | whole | −1222.9071 | −1201.7414 | −0.389 | N–H 1.01, N–H 1.01, N–H 1.01 | N–Au 2.34, H–Au 2.84 | 2.56 | 0.54 | yes |
| whole | whole | −1222.3760 | −1201.5910 | −0.008 | N–H 1.01, N–H 1.01, N–H 1.01 | H–Au 2.89, N–Au 3.55 | 2.96 | 0.05 | yes |

For the most strongly bound try, NH₃, E = −1222.7912 − (−1201.5910) − (−20.7768) = −0.423 eV. The whole search took 13 minutes on a machine with 60 CPU cores.

## Result

| Molecule | PET-MAD (eV) | Closest contacts (Å) |
| --- | --- | --- |
| NH₃ | −0.42 | N–Au 2.33, H–Au 2.82 |
| CO | −0.37 | C–Au 1.97, O–Au 3.11 |
| CO₂ | −0.21 | O–Au 3.44, C–Au 3.53 |
| H₂O | −0.11 | O–Au 2.78, H–Au 3.03 |
| H₂O, split | 1.13 | H–Au 1.74, O–Au 2.21 |

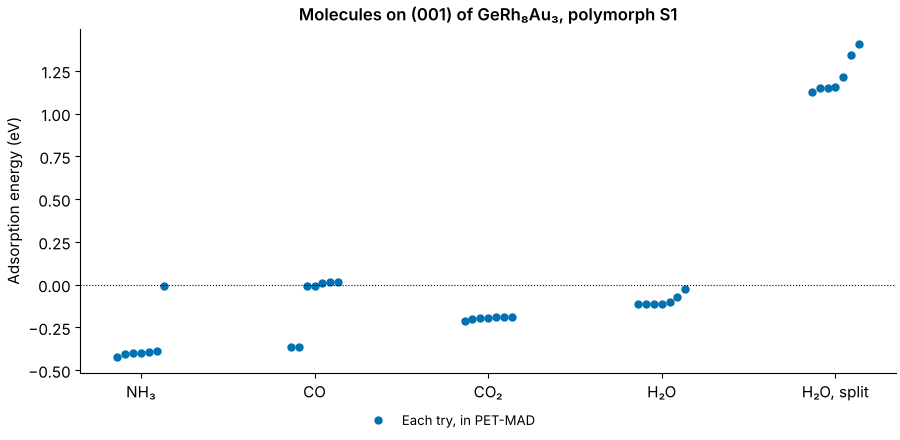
The adsorption energy at the end of each try that counts. Below zero the molecule is bound.

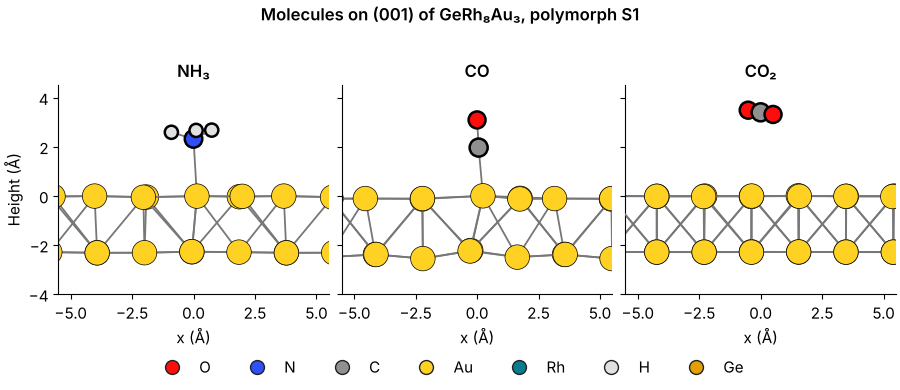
The geometries of the most strongly bound molecules in PET-MAD, seen along y, with a slice of the slab 7.2 Å deep. The molecule's atoms have heavy outlines and are drawn in front, and heights are from the face's outermost atom, which can lie outside the slice.

## Limits

These are static energies at 0 K for one molecule in each cell, with no zero-point energy or entropy. No barrier to splitting was calculated, and a search from random starts can miss the lowest site. Molecules with a spin, such as O₂, were left out, as PET-MAD has none. CO₂ was only started straight, and its lowest try stayed nearly so. Bent and bonded to the face, it might bind far more strongly. Spin–orbit coupling is left out, though it is strong in Au. No try has a value in DFT, so these have no error bar.

## Warnings and later runs

These are from the report's output for this calculation, and apply here too.

PET-MAD usually overbinds CO₂. On other faces, DFT bound it more weakly in 95% of 257 checks, by a median of 0.15 eV, or 28%.
